# The orderings of K2Na5Li19Cu4Ag2Cl32 on framework F1

The nominal charges in K2Na5Li19Cu4Ag2Cl32 are K +1, Na +1, Li +1, Cu +1, Ag +1 and Cl -1. This lists ways in which its elements can be arranged on one framework, each relaxed, atoms and cell together. These energies come from a learned interatomic potential, not from DFT, and are for static structures at zero pressure.

Framework F1 was taken from state S1. In its cell of 64 atoms, Li, Na, K, Cu and Ag share sites, which gives 187769325744000 arrangements. With the shared sites taken as alike it has space group P63mc, and 16 symmetry operations map the cell on itself. 4877 distinct ones were relaxed. A lattice cluster expansion proposed most of them, by importance sampling, but every energy is the potential's own. In 36 the atoms left the framework as they relaxed.

The mean cell, in Å and degrees: a 9.430, b 12.424, c 13.637, α 70.3, β 71.6, γ 85.8
Its other atoms, in fractional coordinates:
Cl 0.815 0.882 0.247
Cl 0.172 0.694 0.203
Cl 0.453 0.754 0.489
Cl 0.808 0.571 0.451
Cl 0.069 0.627 0.744
Cl 0.427 0.445 0.705
Cl 0.695 0.511 0.993
Cl 0.055 0.321 0.946
Cl 0.067 0.132 0.249
Cl 0.423 0.941 0.205
Cl 0.698 0.009 0.495
Cl 0.047 0.818 0.450
Cl 0.325 0.875 0.744
Cl 0.679 0.694 0.702
Cl 0.940 0.756 0.996
Cl 0.300 0.568 0.951
Cl 0.318 0.382 0.241
Cl 0.680 0.191 0.204
Cl 0.947 0.256 0.491
Cl 0.300 0.064 0.454
Cl 0.577 0.137 0.741
Cl 0.928 0.942 0.700
Cl 0.197 0.001 0.999
Cl 0.549 0.818 0.952
Cl 0.571 0.637 0.240
Cl 0.928 0.442 0.201
Cl 0.203 0.502 0.491
Cl 0.554 0.319 0.455
Cl 0.818 0.384 0.746
Cl 0.173 0.191 0.700
Cl 0.452 0.258 0.993
Cl 0.803 0.068 0.954
The shared sites:
1 0.948 0.422 0.549
2 0.964 0.740 0.339
3 0.596 0.611 0.590
4 0.820 0.049 0.302
5 0.843 0.362 0.087
6 0.196 0.672 0.545
7 0.212 0.986 0.342
8 0.446 0.426 0.047
9 0.069 0.301 0.297
10 0.089 0.612 0.090
11 0.449 0.921 0.547
12 0.465 0.237 0.342
13 0.070 0.796 0.799
14 0.090 0.111 0.587
15 0.693 0.676 0.047
16 0.945 0.922 0.051
17 0.570 0.800 0.296
18 0.592 0.110 0.093
19 0.469 0.733 0.841
20 0.216 0.489 0.839
21 0.818 0.550 0.799
22 0.841 0.863 0.589
23 0.322 0.550 0.296
24 0.965 0.236 0.839
25 0.344 0.857 0.093
26 0.697 0.176 0.547
27 0.570 0.300 0.800
28 0.718 0.988 0.840
29 0.323 0.046 0.799
30 0.342 0.360 0.595
31 0.196 0.174 0.050
32 0.718 0.490 0.339

Each line gives the elements on the shared sites in that order, the space group before relaxing if it isn't P1, the number of arrangements that symmetry makes the same as this one, the relaxed volume in Å³/atom, and the energy in meV per atom above the lowest state of K2Na5Li19Cu4Ag2Cl32 that the search found. These are the 100 lowest of the 4877, in no order.

Li Li Li Li Li Li Li Li Li Li Li Li Cu Li Li Li Li Li Li Na Na Na Na Na K K Cu Cu Li Cu Ag Ag, ×16, 21.92, +1.0
Li Li Li Na Li Li Li Li Li Li Li Li Li Li Li Li Li Li Li Li Na Na Na Na K K Cu Cu Cu Cu Ag Ag, ×16, 21.90, +1.8
Li Li Li Li Li Li Li Li Li Li Cu Li Li Li Li Li Li Li Li Na Na Na Na Na K K Li Cu Cu Cu Ag Ag, ×16, 21.91, +0.6
Li Li Li Li Li Li Li Li Li Li Li Li Li Li Li Li Ag Li Li Na Na Na Na Na K K Cu Cu Cu Cu Li Ag, ×16, 21.91, +1.6
Li Li Li Li Li Cu Li Li Li Li Li Li Li Li Li Li Li Li Li Na Na Na Na Na K K Cu Cu Cu Li Ag Ag, ×16, 21.92, +0.5
Li Li Li Li Li Li Li Li Li Li Li Li Li Cu Li Li Li Li Li Na Na Na Na Na K K Cu Cu Li Cu Ag Ag, ×16, 21.93, +0.9
Li Li Li Li Li Li Li Cu Li Li Li Li Li Li Li Li Li Li Li Na Na Na Na Na K K Li Cu Cu Cu Ag Ag, ×16, 21.94, +0.7
Li Li Li Li Li Li Cu Li Li Li Li Li Li Li Li Li Li Li Li Na Na Na Na Na K K Cu Li Cu Cu Ag Ag, ×16, 21.94, +0.6
Li Li Li Li Li Li Li Li Li Li Li Li Li Li Li Li Li Li Li Na Na K Na Na K Na Cu Cu Cu Cu Ag Ag, ×16, 21.97, +0.9
Li Li Li Li Li Li Li Li Li Li Li Li Cu Li Li Li Li Li Li Na Na Na Na Na K K Cu Cu Cu Li Ag Ag, ×16, 21.90, +0.6
Li Li Li Li Li Cu Li Li Li Li Li Li Li Li Li Li Li Li Li Na Na Na Na Na K K Cu Cu Li Cu Ag Ag, ×16, 21.93, +0.9
Li Li Li Cu Li Li Li Li Li Li Li Li Li Li Li Li Li Li Li Na Na Na Na Na K K Cu Cu Cu Li Ag Ag, ×16, 21.92, +0.8
Li Li Li Li Li Li Li Li Li Li Li Li Li Li Li Li Li Li Li Na Na Na Ag Na K K Cu Cu Cu Cu Na Ag, ×16, 21.91, +1.5
Li Li Li Li Li Li Li Li Li Li Li Li Li Li Li Li Li Li Li Na Na Na Na Na Ag K Cu Cu Cu Cu K Ag, ×16, 21.93, +1.6
Li Cu Li Li Li Li Li Li Li Li Li Li Li Li Li Li Li Li Li Na Na Na Na Na K K Li Cu Cu Cu Ag Ag, ×16, 21.94, +0.8
Li Li Li Li Li Li Li Li Li Li Li Li Li Li Li Li Li Li Li Na Na Na Ag Na K K Cu Cu Cu Cu Ag Na, ×16, 21.95, +2.0
Li Li Li Li Li Li Li Li Li Li Li Li Li Li Li Li Li Cu Li Na Na Na Na Na K K Li Cu Cu Cu Ag Ag, ×16, 21.92, +0.4
Li Li Li Li Li Li Li Li Li Li Li Na Li Li Li Li Li Li Li Na Na Na Na Li K K Cu Cu Cu Cu Ag Ag, ×16, 21.98, +2.1
Li Li Li Li Li Li Li Li Li Li Li Li Li Li Li Li Li Ag Li Na Na Na Na Na K K Cu Cu Cu Cu Ag Li, ×16, 21.90, +0.6
Li Li Li Li Li Li Li Li Li Li Li Li Li Li Li Li Li Li Li Na K Na Na Na Na K Cu Cu Cu Cu Ag Ag, ×16, 21.99, +2.0
Li Li Li Li Li Li Li Li Li Li Li Li Li Li Li Li Li Li Cu Na Na Na Na Na K K Li Cu Cu Cu Ag Ag, ×16, 21.91, +0.2
Li Li Li Li Li Li Li Li Li Li Li Cu Li Li Li Li Li Li Li Na Na Na Na Na K K Li Cu Cu Cu Ag Ag, ×16, 21.92, +0.5
Li Li Li Li Li Li Cu Li Li Li Li Li Li Li Li Li Li Li Li Na Na Na Na Na K K Cu Cu Cu Li Ag Ag, ×16, 21.93, +0.6
Li Li Li Li Li Cu Li Li Li Li Li Li Li Li Li Li Li Li Li Na Na Na Na Na K K Cu Li Cu Cu Ag Ag, ×16, 21.93, +0.5
Li Li Ag Li Li Li Li Li Li Li Li Li Li Li Li Li Li Li Li Na Na Na Na Na K K Cu Cu Cu Cu Ag Li, ×16, 22.00, +2.1
Li Li Li Li Li Li Li Li Li Li Li Li Li Li Li Li Li Li Li Na Ag Na Na Na K K Cu Cu Cu Cu Ag Na, ×16, 21.98, +1.7
Li Li Li Li Li Li Li Li Li Li Li Li Cu Li Li Li Li Li Li Na Na Na Na Na K K Cu Li Cu Cu Ag Ag, ×16, 21.91, +0.6
Li Li Li Li Li Li Li Li Li Li Li Li Li Li Li Li Li Ag Li Na Na Na Na Na K K Cu Cu Cu Cu Li Ag, ×16, 21.91, +1.6
Li Li Li Li Li Li Cu Li Li Li Li Li Li Li Li Li Li Li Li Na Na Na Na Na K K Cu Cu Li Cu Ag Ag, ×16, 21.94, +1.0
Li Li Li Cu Li Li Li Li Li Li Li Li Li Li Li Li Li Li Li Na Na Na Na Na K K Cu Li Cu Cu Ag Ag, ×16, 21.93, +0.8
Li Li Li Li Li Li Li Li Li Li Li Li Li Cu Li Li Li Li Li Na Na Na Na Na K K Cu Li Cu Cu Ag Ag, ×16, 21.94, +0.5
Li Li Li Li Li Li Li Li Li Li Li Li Li Li Li Li Li Li Li Na Ag Na Na Na K K Cu Cu Cu Cu Na Ag, ×16, 21.94, +1.2
Cu Li Li Li Li Li Li Li Li Li Li Li Li Li Li Li Li Li Li Na Na Na Na Na K K Cu Cu Li Cu Ag Ag, ×16, 21.93, +0.6
Li Li Li Li Li Li Li Li Cu Li Li Li Li Li Li Li Li Li Li Na Na Na Na Na K K Li Cu Cu Cu Ag Ag, ×16, 21.95, +0.6
Li Li Li Li Li Li Li Li Li Li Li Li Li Li Li Cu Li Li Li Na Na Na Na Na K K Li Cu Cu Cu Ag Ag, ×16, 21.94, +0.6
Li Li Li Li Li Li Li Li Li Li Na Li Li Li Li Li Li Li Li Li Na Na Na Na K K Cu Cu Cu Cu Ag Ag, ×16, 21.96, +1.6
Cu Li Li Li Li Li Li Li Li Li Li Li Li Li Li Li Li Li Li Na Na Na Na Na K K Cu Cu Cu Li Ag Ag, ×16, 21.91, +0.3
Li Li Cu Li Li Li Li Li Li Li Li Li Li Li Li Li Li Li Li Na Na Na Na Na K K Li Cu Cu Cu Ag Ag, ×16, 21.93, +0.6
Li Li Li Li Li Li Li Li Li Li Li Li Li Li Li Li Li Li Li Na Na Na Na Ag K K Cu Cu Cu Cu Ag Na, ×16, 21.98, +1.7
Li Li Li Li Li Li Li Li Li Li Li Li Li Li Li Li Li Li Cu Na Na Na Na Na K K Cu Li Cu Cu Ag Ag, ×16, 21.91, +0.2
Li Li Li Li Li Li Li Li Li Li Cu Li Li Li Li Li Li Li Li Na Na Na Na Na K K Cu Cu Cu Li Ag Ag, ×16, 21.90, +0.6
Li Li Li Li Li Li Li Li Li Li Li Cu Li Li Li Li Li Li Li Na Na Na Na Na K K Cu Li Cu Cu Ag Ag, ×16, 21.92, +0.5
Li Li Li Li Li Li Li Li Li Cu Li Li Li Li Li Li Li Li Li Na Na Na Na Na K K Cu Li Cu Cu Ag Ag, ×16, 21.93, +0.6
Li Li Li Ag Li Li Li Li Li Li Li Li Li Li Li Li Li Li Li Na Na Na Na Na K K Cu Cu Cu Cu Li Ag, ×16, 21.93, +1.8
Li Li Li Li Li Li Li Li Li Li Li Li Li Li Li Li Li Li Li K Na Na Na Na Na K Cu Cu Cu Cu Ag Ag, ×16, 21.93, +1.6
Li Li Li Li Li Cu Li Li Li Li Li Li Li Li Li Li Li Li Li Na Na Na Na Na K K Li Cu Cu Cu Ag Ag, ×16, 21.93, +0.5
Li Li Li Li Li Li Li Cu Li Li Li Li Li Li Li Li Li Li Li Na Na Na Na Na K K Cu Cu Cu Li Ag Ag, ×16, 21.93, +0.5
Li Li Li Li Li Li Li Li Li Li Li Li Li Li Li Li Li Li Li Na Na Na Na Ag K K Cu Cu Cu Cu Na Ag, ×16, 21.96, +1.3
Li Li Li Li Li Li Li Li Li Li Li Li Ag Li Li Li Li Li Li Na Na Na Na Na K K Cu Cu Cu Cu Li Ag, ×16, 21.95, +1.4
Li Li Li Li Li Li Li Li Li Li Li Li Li Li Li Li Cu Li Li Na Na Na Na Na K K Cu Cu Cu Li Ag Ag, ×16, 21.90, +0.5
Li Li Li Li Li Li Li Li Li Li Cu Li Li Li Li Li Li Li Li Na Na Na Na Na K K Cu Cu Li Cu Ag Ag, ×16, 21.91, +1.1
Li Li Li Li Li Li Ag Li Li Li Li Li Li Li Li Li Li Li Li Na Na Na Na Na K K Cu Cu Cu Cu Ag Li, ×16, 21.93, +1.6
Li Li Li Li Li Li Li Li Li Li Li Li Li Cu Li Li Li Li Li Na Na Na Na Na K K Li Cu Cu Cu Ag Ag, ×16, 21.93, +0.5
Li Li Li Li Li Li Li Cu Li Li Li Li Li Li Li Li Li Li Li Na Na Na Na Na K K Cu Cu Li Cu Ag Ag, ×16, 21.94, +1.0
Li Li Li Li Cu Li Li Li Li Li Li Li Li Li Li Li Li Li Li Na Na Na Na Na K K Cu Cu Li Cu Ag Ag, ×16, 21.95, +1.1
Na K Cu K Ag Li Li Na Li Li Li Cu Li Li Li Li Li Na Na Cu Li Li Li Li Li Li Li Li Na Ag Li Cu, ×16, 22.00, +2.1
Li Cu Li Li Li Li Li Li Li Li Li Li Li Li Li Li Li Li Li Na Na Na Na Na K K Cu Cu Cu Li Ag Ag, ×16, 21.93, +0.7
Li Li Li Li Li Li Li Li Li Li Li Li Li Li Li Li Li Cu Li Na Na Na Na Na K K Cu Cu Cu Li Ag Ag, ×16, 21.91, +0.3
Li Li Li Li Li Li Li Li Li Li Li Li Li Li Li Cu Li Li Li Na Na Na Na Na K K Cu Li Cu Cu Ag Ag, ×16, 21.94, +0.6
Li Li Li Li Li Li Li Li Li Li Li Ag Li Li Li Li Li Li Li Na Na Na Na Na K K Cu Cu Cu Cu Ag Li, ×16, 21.93, +0.4
Li Li Li Li Li Li Li Li Li Li Li Li Li Li Li Li Li Li Li Na Na K Na Na Na K Cu Cu Cu Cu Ag Ag, ×16, 21.93, +1.7
Li Li Li Li Li Li Li Li Li Li Li Li Li Li Li Ag Li Li Li Na Na Na Na Na K K Cu Cu Cu Cu Li Ag, ×16, 21.95, +2.1
Li Li Li Li Li Li Li Li Li Li Li Li Li Li Ag Li Li Li Li Na Na Na Na Na K K Cu Cu Cu Cu Ag Li, ×16, 21.92, +1.7
Li Li Li Li Li Li Li Li Li Li Li Li Li Li Li Li Li Li Li Na Na Ag Na Na K K Cu Cu Cu Cu Na Ag, ×16, 21.96, +1.6
Li Li Li Li Li Li Li Li Li Li Li Li Li Li Li Li Li Li Li Na Na Na Na Na K K Cu Cu Cu Cu Ag Ag, ×16, 21.91, 0.0
Li Li Li Li Li Li Li Li Li Li Li Li Li Li Li Li Li Cu Li Na Na Na Na Na K K Cu Cu Li Cu Ag Ag, ×16, 21.92, +0.7
Li Li Cu Li Li Li Li Li Li Li Li Li Li Li Li Li Li Li Li Na Na Na Na Na K K Cu Li Cu Cu Ag Ag, ×16, 21.94, +0.5
Li Li Li Li Li Li Li Li Li Ag Li Li Li Li Li Li Li Li Li Na Na Na Na Na K K Cu Cu Cu Cu Ag Li, ×16, 21.96, +1.6
Li Li Li Li Li Li Li Li Li Li Li Cu Li Li Li Li Li Li Li Na Na Na Na Na K K Cu Cu Cu Li Ag Ag, ×16, 21.91, +0.5
Li Li Li Li Li Li Li Li Li Li Cu Li Li Li Li Li Li Li Li Na Na Na Na Na K K Cu Li Cu Cu Ag Ag, ×16, 21.91, +0.6
Li Li Li Li Li Li Li Li Li Li Li Li Li Li Li Li Li Li Cu Na Na Na Na Na K K Cu Cu Cu Li Ag Ag, ×16, 21.90, +0.1
Li Li Li Li Li Li Li Li Li Li Li Li Na Li Li Li Li Li Li Na Na Na Na Li K K Cu Cu Cu Cu Ag Ag, ×16, 22.01, +1.8
Li Li Li Li Li Li Li Cu Li Li Li Li Li Li Li Li Li Li Li Na Na Na Na Na K K Cu Li Cu Cu Ag Ag, ×16, 21.94, +0.6
Li Li Li Li Li Li Li Li Li Li Li Li Li Li Li Li Na Li Li Li Na Na Na Na K K Cu Cu Cu Cu Ag Ag, ×16, 21.93, +2.0
Li Li Li Li Li Li Li Li Li Cu Li Li Li Li Li Li Li Li Li Na Na Na Na Na K K Cu Cu Cu Li Ag Ag, ×16, 21.92, +0.6
Li Li Li Li Li Li Cu Li Li Li Li Li Li Li Li Li Li Li Li Na Na Na Na Na K K Li Cu Cu Cu Ag Ag, ×16, 21.93, +0.7
Li Li Li Li Li Li Li Li Li Li Li Li Li Li Li Ag Li Li Li Na Na Na Na Na K K Cu Cu Cu Cu Ag Li, ×16, 21.93, +1.3
Li Li Li Li Li Li Li Li Li Li Li Ag Li Li Li Li Li Li Li Na Na Na Na Na K K Cu Cu Cu Cu Li Ag, ×16, 21.97, +1.7
Ag Li Li Li Li Li Li Li Li Li Li Li Li Li Li Li Li Li Li Na Na Na Na Na K K Cu Cu Cu Cu Ag Li, ×16, 21.95, +1.5
Li Li Li Li Li Li Li Li Li Li Li Li Li Li Cu Li Li Li Li Na Na Na Na Na K K Li Cu Cu Cu Ag Ag, ×16, 21.92, +0.6
Li Li Li Li Li Li Li Li Li Li Li Li Li Li Li Li Li Li Li Ag Na Na Na Na K K Cu Cu Cu Cu Ag Na, ×16, 21.94, +0.6
Li Li Li Li Li Li Li Li Li Li Li Li Li Li Li Li Li Li Cu Na Na Na Na Na K K Cu Cu Li Cu Ag Ag, ×16, 21.91, +0.5
Li Li Li Li Li Li Li Li Li Li Li Li Li Li Li Li Cu Li Li Na Na Na Na Na K K Cu Li Cu Cu Ag Ag, ×16, 21.92, +0.5
Li Li Li Li Li Li Li Li Li Cu Li Li Li Li Li Li Li Li Li Na Na Na Na Na K K Cu Cu Li Cu Ag Ag, ×16, 21.94, +1.0
Li Li Li Li Li Li Li Li Li Li Li Li Li Li Li Li Li Li Li Na Na Na K Na Na K Cu Cu Cu Cu Ag Ag, ×16, 22.01, +2.1
Li Li Li Li Li Ag Li Li Li Li Li Li Li Li Li Li Li Li Li Na Na Na Na Na K K Cu Cu Cu Cu Ag Li, ×16, 21.93, +1.9
Li Li Li Li Li Li Li Li Li Li Li Li Li Li Li Na Li Li Li Li Na Na Na Na K K Cu Cu Cu Cu Ag Ag, ×16, 21.91, +1.8
Li Li Li Li Li Li Li Li Cu Li Li Li Li Li Li Li Li Li Li Na Na Na Na Na K K Cu Cu Cu Li Ag Ag, ×16, 21.94, +0.6
Li Li Li Li Li Li Li Li Li Li Ag Li Li Li Li Li Li Li Li Na Na Na Na Na K K Cu Cu Cu Cu Ag Li, ×16, 21.93, +0.5
Li Li Li Ag Li Li Li Li Li Li Li Li Li Li Li Li Li Li Li Na Na Na Na Na K K Cu Cu Cu Cu Ag Li, ×16, 21.92, +1.0
Li Li Li Li Li Li Li Li Li Li Li Li Li Li Li Cu Li Li Li Na Na Na Na Na K K Cu Cu Cu Li Ag Ag, ×16, 21.93, +0.6
Cu Li K Cu Li Li Na Li K Na Ag Li Li Li Na Li Li Li Cu Li Li Cu Li Ag Li Li Na Na Li Li Li Li, ×16, 22.00, +1.7
Na Na Li K Na Li Ag Na Li Li Cu Cu Li Li Li Li Li Li Na Li Li Cu Li Li Li Cu Li Li Ag K Li Li, ×16, 22.00, +2.1
Li Li Li Li Li Li Li Li Li Li Li Li Li Li Li Li Li Cu Li Na Na Na Na Na K K Cu Li Cu Cu Ag Ag, ×16, 21.92, +0.4
Li Li Li Li Li Li Li Li Li Li Li Li Ag Li Li Li Li Li Li Na Na Na Na Na K K Cu Cu Cu Cu Ag Li, ×16, 21.93, +0.5
Li Li Li Li Li Li Li Li Cu Li Li Li Li Li Li Li Li Li Li Na Na Na Na Na K K Cu Cu Li Cu Ag Ag, ×16, 21.95, +1.0
Li Li Li Li Li Li Li Li Li Li Li Li Li Li Li Cu Li Li Li Na Na Na Na Na K K Cu Cu Li Cu Ag Ag, ×16, 21.95, +1.1
Li Li Li Li Li Li Li Li Li Li Li Na Li Li Li Li Li Li Li Li Na Na Na Na K K Cu Cu Cu Cu Ag Ag, ×16, 21.94, +0.4
Li Li Li Li Cu Li Li Li Li Li Li Li Li Li Li Li Li Li Li Na Na Na Na Na K K Cu Li Cu Cu Ag Ag, ×16, 21.95, +0.8
Li Li Cu Li Li Li Li Li Li Li Li Li Li Li Li Li Li Li Li Na Na Na Na Na K K Cu Cu Cu Li Ag Ag, ×16, 21.92, +0.5

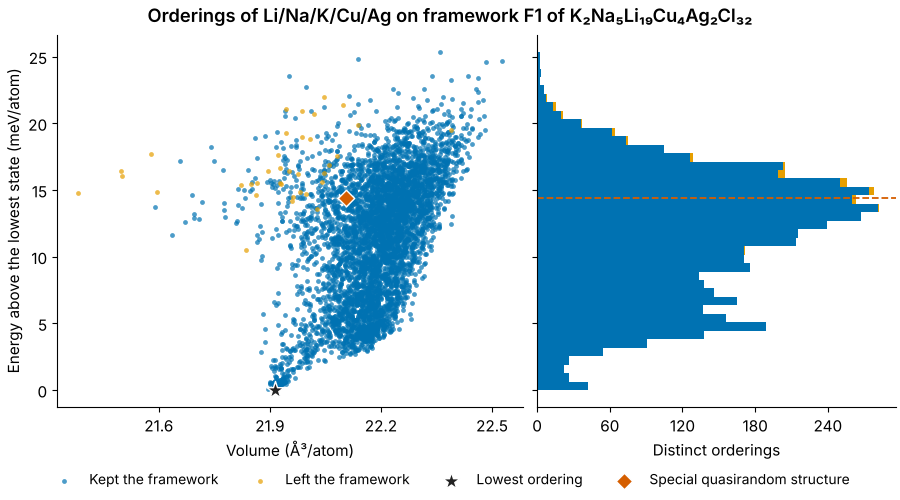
A sample of 4,877 orderings of Li/Na/K/Cu/Ag in the 64-atom cell of framework F1, weighted towards low energies, lies from 0.0 to +25.4 meV/atom once relaxed. The special quasirandom structure lies at +14.4. In 36 the atoms left the framework.
